# The orderings of Y2Si3Se3F30 on framework F2

The nominal charges in Y2Si3Se3F30 are Y +3, Si +4, Se +4 and F -1. This lists ways in which its elements can be arranged on one framework, each relaxed, atoms and cell together. These energies come from a learned interatomic potential, not from DFT, and are for static structures at zero pressure.

Framework F2 was taken from state S10. In its cell of 38 atoms, Si and Se share sites, which gives 20 arrangements. With the shared sites taken as alike it has space group P1, and 1 symmetry operations map the cell on itself. Symmetry leaves 20 distinct ones, and all were relaxed. In 4 the atoms left the framework as they relaxed.

The mean cell, in Å and degrees: a 6.366, b 7.724, c 12.550, α 79.9, β 86.5, γ 79.8
Its other atoms, in fractional coordinates:
Y 0.475 0.044 0.437
Y 0.083 0.436 0.345
F 0.304 0.563 0.201
F 0.704 0.001 0.288
F 0.731 0.343 0.070
F 0.734 0.506 0.322
F 0.196 0.816 0.590
F 0.309 0.540 0.440
F 0.735 0.938 0.050
F 0.849 0.475 0.510
F 0.276 0.231 0.743
F 0.903 0.722 0.935
F 0.046 0.971 0.193
F 0.940 0.604 0.710
F 0.501 0.031 0.634
F 0.979 0.745 0.339
F 0.234 0.677 0.769
F 0.511 0.958 0.829
F 0.357 0.350 0.080
F 0.186 0.216 0.478
F 0.513 0.611 0.035
F 0.600 0.240 0.807
F 0.229 0.937 0.359
F 0.604 0.282 0.479
F 0.570 0.753 0.476
F 0.956 0.199 0.300
F 0.376 0.257 0.299
F 0.855 0.970 0.456
F 0.922 0.644 0.131
F 0.066 0.940 0.972
F 0.508 0.487 0.602
F 0.933 0.930 0.708
The shared sites:
1 0.585 0.514 0.472
2 0.968 0.970 0.320
3 0.064 0.746 0.684
4 0.948 0.820 0.032
5 0.530 0.440 0.127
6 0.514 0.139 0.742

Each line gives the elements on the shared sites in that order, the space group before relaxing if it isn't P1, the number of arrangements that symmetry makes the same as this one, the relaxed volume in Å³/atom, and the energy in meV per atom above the lowest state of Y2Si3Se3F30 that the search found. 

Si Se Si Se Se Si, ×1, 15.70, +50.2
Se Si Se Si Si Se, ×1, 16.09, +60.4
Se Si Se Se Si Si, ×1, 15.59, +48.5, left the framework
Se Si Se Si Se Si, ×1, 16.04, +43.0
Si Si Si Se Se Se, ×1, 14.42, +1.7
Si Se Si Si Se Se, ×1, 15.72, +38.3
Si Se Si Se Si Se, ×1, 14.49, +41.0
Se Se Se Si Si Si, ×1, 16.69, +74.9
Se Si Si Se Si Se, ×1, 15.89, +48.3, left the framework
Si Si Se Se Se Si, ×1, 14.46, +7.1
Se Si Si Si Se Se, ×1, 16.36, +43.8
Si Se Se Si Se Si, ×1, 16.52, +35.7
Se Se Si Si Si Se, ×1, 17.45, +75.9
Si Se Se Se Si Si, ×1, 15.29, +41.0, left the framework
Si Se Se Si Si Se, ×1, 15.84, +43.7
Se Se Si Se Si Si, ×1, 16.15, +73.9, left the framework
Se Se Si Si Se Si, ×1, 16.75, +70.7
Se Si Si Se Se Si, ×1, 15.66, +47.1
Si Si Se Si Se Se, ×1, 15.30, +10.8
Si Si Se Se Si Se, ×1, 14.84, +7.5

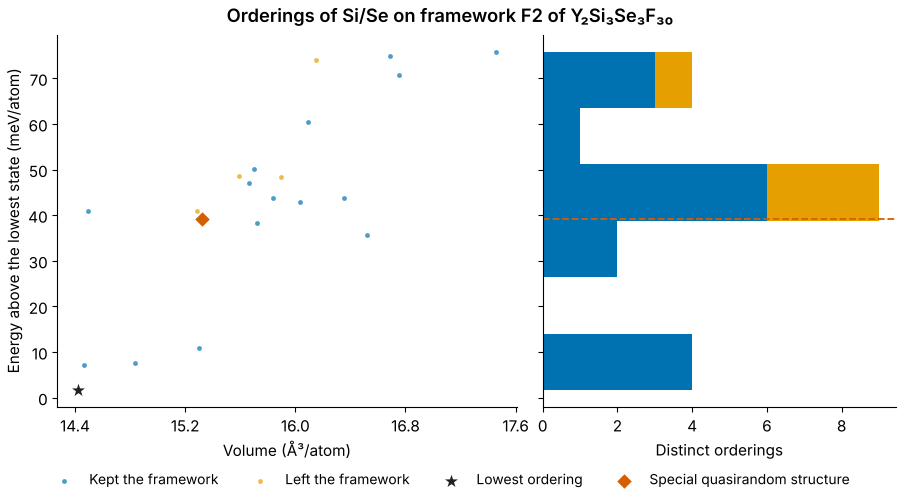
The 20 distinct orderings of Si/Se in the 38-atom cell of framework F2 lie from +1.7 to +75.9 meV/atom once relaxed. The special quasirandom structure lies at +39.1. The mean over all arrangements is +43.2. In 4 the atoms left the framework.
